# The electronic structure of V3Sn5ClO12, state by state (part 2 of 2)

The nominal charges in V3Sn5ClO12 are V +5, Sn +2, Cl -1 and O -2. A search with a learned interatomic potential found its low states, of which a few were chosen to stand for the rest. The states were relaxed in DFT (VASP 6.6.1, r²SCAN+rVV10, PAW, a cutoff of 600 eV, no spin-orbit coupling and no U), keeping their symmetry. They were picked by the potential's energies, as the lowest states of the close polymorphs and of some unlike ones, with samples of the orderings, so some low states are left out. The relaxations used a coarser k-mesh than the final energies and bands. Spins started parallel, so other magnetic orders weren't tried here. A structure is given by its space group, its conventional cell in Å and degrees, and one atom of each site, with its Wyckoff position and fractional coordinates. Wave vectors and meshes refer to the primitive cell that was calculated, which isn't always the one printed. An atom's neighbours are those within 1.2 times the distance of its nearest, with each distance scaled by the two atoms' covalent radii, and any within the sum of those radii.

F2-10, an ordering of polymorph F2, has 42 atoms in the cell that was calculated.
Its relaxation, from the learned potential's structure, with the volume in Å³/atom, the pressure in GPa, the largest force in eV/Å and the energy in meV/atom above the last step's:
13.126 +1.74 0.519 +1.98
13.220 -0.04 0.185 +0.41
13.247 -0.20 0.137 +0.40
13.221 +0.01 0.066 +0.26
13.222 -0.04 0.035 +0.24
13.222 -0.01 0.429 -2.39
13.222 0.00 0.044 +0.24
13.217 -0.01 0.055 +0.19
13.203 +0.13 0.505 +1.12
13.219 +0.02 0.083 +0.11
13.246 +0.09 0.981 +3.40
13.224 -0.03 0.081 +0.04
13.223 0.00 0.134 +0.08
13.222 -0.03 0.033 0.00
The relaxation didn't finish. Its last structure:
P1; a 6.245, b 7.312, c 12.757, α 99.0, β 97.0, γ 102.1
V 0.905 0.691 0.903
V 0.641 0.116 0.430
V 0.740 0.048 0.865
V 0.943 0.437 0.291
V 0.237 0.048 0.865
V 0.421 0.432 0.288
Sn 0.285 0.962 0.163
Sn 0.009 0.336 0.694
Sn 0.617 0.389 0.066
Sn 0.355 0.770 0.617
Sn 0.404 0.688 0.901
Sn 0.787 0.964 0.168
Sn 0.161 0.187 0.438
Sn 0.513 0.335 0.694
Sn 0.113 0.392 0.063
Sn 0.860 0.780 0.629
Cl 0.069 0.839 0.383
Cl 0.726 0.496 0.438
O 0.190 0.534 0.218
O 0.427 0.874 0.790
O 0.793 0.499 0.657
O 0.213 0.447 0.398
O 0.716 0.863 0.967
O 0.397 0.548 0.027
O 0.030 0.189 0.933
O 0.735 0.177 0.740
O 0.852 0.252 0.135
O 0.442 0.176 0.538
O 0.863 0.170 0.326
O 0.092 0.535 0.835
O 0.686 0.524 0.223
O 0.932 0.874 0.799
O 0.286 0.485 0.642
O 0.217 0.866 0.969
O 0.891 0.549 0.022
O 0.531 0.185 0.934
O 0.233 0.182 0.740
O 0.344 0.250 0.133
O 0.924 0.179 0.538
O 0.392 0.169 0.326
O 0.598 0.530 0.835
O 0.580 0.889 0.402
V has 5 or 6 Cl/O at 1.59–2.48 Å; Sn has 2 to 6 Cl/O at 1.99–2.85 Å.
By those neighbours, the V polyhedra share corners and edges with one another and form chains; the Sn polyhedra share corners and edges with one another and form a three-dimensional network. All the bonds between cations and anions together form a three-dimensional network.

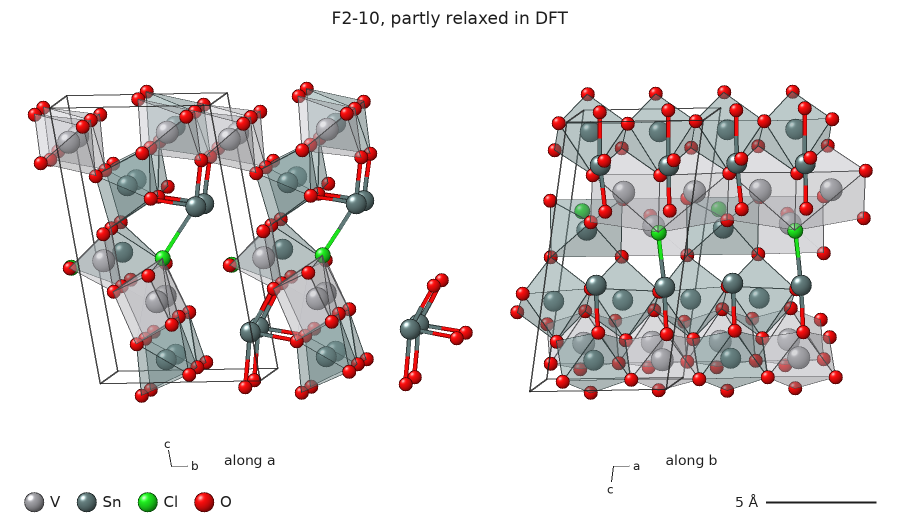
F2-10, partly relaxed in DFT, seen along a (left) and along b (right), with its conventional cell outlined. Polyhedra are drawn round V and Sn where four to nine neighbours enclose it.

Volume 13.22 Å³/atom. Energy +18.8 meV/atom above DFT's lowest, where the learned potential had +8.8 above its own lowest of these.
On the final k-mesh, 6×5×3, the largest force is 0.433 eV/Å.
It is a metal, with 0.202 states per eV and atom at the Fermi level (0.184 up and 0.018 down), whose weight in the atoms' spheres is 69% V d, 16% O p, 8% Sn p and 4% Sn s.
The net moment's size is 10.04 μB for the 42 atoms, with O -0.13 to 0.01 and V 0.97 to 1.63 in the atoms' spheres.
The relaxation and the bands in r²SCAN+rVV10 took 21035 s on 16 CPU cores (AMD EPYC), not counting earlier runs of it.
The density of states per eV and atom, smeared by 0.1 eV, against the energy in eV from the Fermi level. An orbital's share counts only what lies in the atoms' spheres. Energies with no states are left out. Columns: total, O p, V d, Sn p, up, down.
-8.0: 0.30 0.11 0.00 0.02 0.14 0.15
-7.8: 0.19 0.07 0.00 0.01 0.09 0.11
-7.6: 0.11 0.04 0.00 0.01 0.06 0.05
-7.4: 0.22 0.10 0.01 0.02 0.13 0.10
-7.2: 0.25 0.11 0.01 0.03 0.14 0.11
-7.0: 0.34 0.16 0.01 0.04 0.18 0.16
-6.8: 0.41 0.20 0.01 0.04 0.21 0.20
-6.6: 0.50 0.24 0.02 0.05 0.26 0.24
-6.4: 0.60 0.29 0.02 0.05 0.31 0.29
-6.2: 0.62 0.30 0.03 0.05 0.31 0.31
-6.0: 0.61 0.31 0.03 0.04 0.31 0.30
-5.8: 0.67 0.35 0.03 0.04 0.34 0.33
-5.6: 0.68 0.35 0.04 0.04 0.34 0.34
-5.4: 0.67 0.36 0.04 0.03 0.34 0.33
-5.2: 0.75 0.41 0.05 0.03 0.38 0.37
-5.0: 0.77 0.42 0.05 0.03 0.38 0.38
-4.8: 0.77 0.42 0.05 0.03 0.37 0.40
-4.6: 0.72 0.42 0.05 0.02 0.36 0.36
-4.4: 0.82 0.49 0.05 0.02 0.41 0.41
-4.2: 0.84 0.51 0.05 0.02 0.42 0.42
-4.0: 0.92 0.56 0.05 0.02 0.47 0.45
-3.8: 0.90 0.57 0.04 0.02 0.44 0.46
-3.6: 0.91 0.58 0.03 0.02 0.45 0.46
-3.4: 0.89 0.58 0.03 0.01 0.43 0.46
-3.2: 0.87 0.58 0.02 0.01 0.42 0.45
-3.0: 0.79 0.51 0.02 0.01 0.38 0.41
-2.8: 0.51 0.29 0.01 0.01 0.25 0.26
-2.6: 0.39 0.19 0.01 0.01 0.20 0.19
-2.4: 0.45 0.21 0.01 0.01 0.22 0.23
-2.2: 0.19 0.07 0.01 0.01 0.09 0.10
-2.0: 0.13 0.04 0.00 0.01 0.06 0.07
-1.8: 0.08 0.02 0.00 0.01 0.04 0.04
-1.6: 0.04 0.01 0.00 0.01 0.01 0.02
-1.4: 0.05 0.01 0.00 0.01 0.03 0.02
-1.2: 0.08 0.01 0.02 0.01 0.05 0.03
-1.0: 0.15 0.02 0.08 0.01 0.12 0.02
-0.8: 0.18 0.02 0.13 0.00 0.18 0.00
-0.6: 0.23 0.02 0.16 0.00 0.23 0.00
-0.4: 0.36 0.03 0.24 0.02 0.33 0.02
-0.2: 0.33 0.04 0.20 0.02 0.29 0.04
0.0: 0.22 0.03 0.12 0.02 0.20 0.02
0.2: 0.04 0.01 0.02 0.00 0.04 0.00
0.6: 0.05 0.01 0.04 0.00 0.05 0.00
0.8: 0.16 0.01 0.11 0.01 0.16 0.01
1.0: 0.19 0.02 0.10 0.02 0.15 0.04
1.2: 0.15 0.01 0.06 0.03 0.12 0.04
1.4: 0.12 0.01 0.06 0.01 0.09 0.03
1.6: 0.18 0.02 0.09 0.01 0.13 0.05
1.8: 0.37 0.04 0.21 0.01 0.16 0.21
2.0: 0.53 0.06 0.31 0.02 0.27 0.26
2.2: 0.42 0.05 0.23 0.02 0.17 0.25
2.4: 0.41 0.04 0.22 0.03 0.08 0.33
2.6: 0.53 0.05 0.31 0.03 0.11 0.42
2.8: 0.64 0.07 0.38 0.04 0.21 0.44
3.0: 0.60 0.06 0.36 0.03 0.22 0.37
3.2: 0.59 0.07 0.33 0.03 0.27 0.31
3.4: 0.47 0.07 0.22 0.04 0.27 0.21
3.6: 0.47 0.08 0.21 0.04 0.21 0.26
3.8: 0.45 0.07 0.22 0.03 0.16 0.29
4.0: 0.35 0.06 0.16 0.03 0.12 0.23
4.2: 0.41 0.08 0.17 0.04 0.15 0.26
4.4: 0.41 0.09 0.14 0.04 0.17 0.24
4.6: 0.39 0.09 0.11 0.04 0.17 0.22
4.8: 0.34 0.09 0.08 0.04 0.13 0.20
5.0: 0.31 0.08 0.06 0.04 0.09 0.22
5.2: 0.22 0.05 0.02 0.05 0.10 0.12
5.4: 0.22 0.04 0.02 0.06 0.10 0.11
5.6: 0.20 0.03 0.01 0.06 0.10 0.11
5.8: 0.19 0.03 0.01 0.06 0.10 0.09
6.0: 0.20 0.03 0.01 0.07 0.10 0.10
6.2: 0.15 0.02 0.01 0.05 0.07 0.08
6.4: 0.14 0.02 0.00 0.04 0.08 0.06
6.6: 0.19 0.03 0.01 0.06 0.10 0.09
6.8: 0.17 0.02 0.00 0.05 0.08 0.09
7.0: 0.18 0.02 0.00 0.05 0.10 0.08

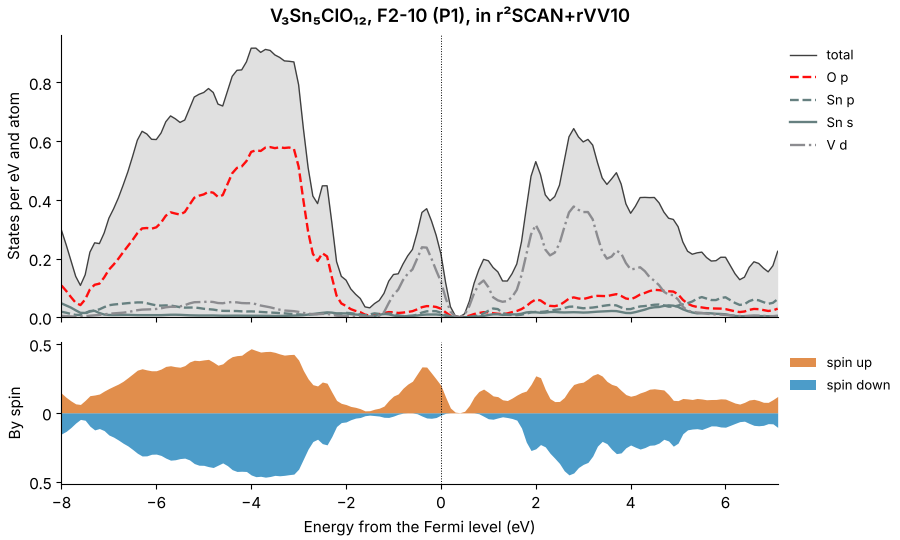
Density of states of F2-10, smeared by 0.1 eV. It is a metal. No bands along a path were calculated for this cell of 42 atoms.

F2-41, an ordering of polymorph F2, has 42 atoms in the cell that was calculated.
Its relaxation, from the learned potential's structure, with the volume in Å³/atom, the pressure in GPa, the largest force in eV/Å and the energy in meV/atom above the last step's:
13.145 +0.35 4.034 +48.83
12.945 +1.50 4.057 +47.27
12.954 +0.94 3.097 +29.70
12.908 +1.29 0.543 +11.81
12.920 +0.48 0.427 +8.80
13.031 -0.28 0.380 +8.36
12.951 +0.08 0.235 +7.57
12.905 +0.29 0.383 +6.93
12.883 +0.52 0.368 +5.30
12.883 +0.53 0.368 +5.30
12.960 +0.48 0.453 +1.94
13.036 +0.24 0.782 +1.30
13.058 -0.26 0.419 +0.93
13.051 -0.18 0.249 +0.82
13.000 +0.23 0.801 +1.22
13.038 +0.01 0.206 +0.14
13.034 +0.06 0.115 +0.03
13.041 0.00 0.033 0.00
The relaxation didn't finish. Its last structure:
P1; a 6.189, b 7.239, c 12.875, α 100.3, β 95.9, γ 102.5
V 0.896 0.663 0.905
V 0.638 0.100 0.425
V 0.948 0.455 0.295
V 0.517 0.332 0.689
V 0.118 0.402 0.078
V 0.453 0.593 0.320
Sn 0.287 0.979 0.166
Sn 0.009 0.326 0.685
Sn 0.736 0.049 0.862
Sn 0.613 0.400 0.080
Sn 0.353 0.753 0.610
Sn 0.397 0.665 0.902
Sn 0.789 0.977 0.167
Sn 0.180 0.198 0.436
Sn 0.231 0.050 0.865
Sn 0.859 0.762 0.622
Cl 0.059 0.829 0.390
Cl 0.722 0.484 0.440
O 0.192 0.562 0.218
O 0.420 0.862 0.790
O 0.788 0.487 0.655
O 0.229 0.465 0.396
O 0.710 0.856 0.967
O 0.392 0.548 0.032
O 0.036 0.205 0.940
O 0.731 0.167 0.731
O 0.851 0.267 0.142
O 0.454 0.172 0.535
O 0.876 0.174 0.329
O 0.087 0.521 0.829
O 0.678 0.545 0.235
O 0.922 0.859 0.798
O 0.289 0.469 0.633
O 0.209 0.854 0.966
O 0.892 0.540 0.025
O 0.540 0.197 0.939
O 0.238 0.175 0.734
O 0.326 0.241 0.119
O 0.926 0.169 0.529
O 0.396 0.140 0.328
O 0.593 0.513 0.827
O 0.568 0.852 0.389
V has 5 to 7 Cl/O at 1.72–2.67 Å (uncounted ones from 2.68); Sn has 2 to 6 Cl/O at 2.00–2.73 Å (uncounted ones from 2.53).
By those neighbours, the V polyhedra share corners and edges with one another and form a three-dimensional network; the Sn polyhedra share corners and edges with one another and form a three-dimensional network. All the bonds between cations and anions together form a three-dimensional network.

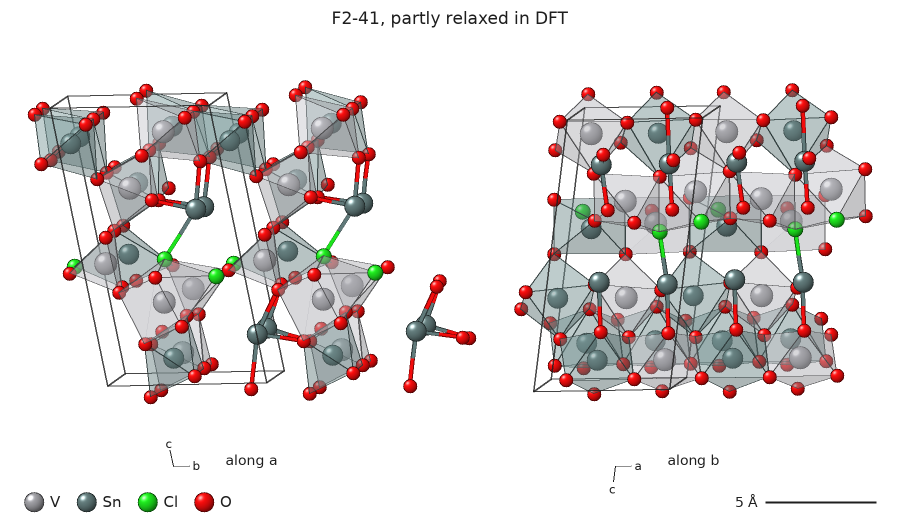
F2-41, partly relaxed in DFT, seen along a (left) and along b (right), with its conventional cell outlined. Polyhedra are drawn round V and Sn where four to nine neighbours enclose it.

Volume 13.04 Å³/atom. Energy +21.9 meV/atom above DFT's lowest, where the learned potential had +14.8 above its own lowest of these.
On the final k-mesh, 6×5×3, the largest force is 0.380 eV/Å.
It is a metal, with 0.194 states per eV and atom at the Fermi level (0.169 up and 0.025 down), whose weight in the atoms' spheres is 68% V d, 15% O p, 9% Sn p and 5% Sn s.
The net moment's size is 10.26 μB for the 42 atoms, with O -0.14 to 0.01, V 1.17 to 1.69 and Sn -0.03 to 0.05 in the atoms' spheres.
The relaxation and the bands in r²SCAN+rVV10 took 29178 s on 16 CPU cores (Intel(R) Xeon(R) Processor), not counting earlier runs of it.
The density of states per eV and atom, smeared by 0.1 eV, against the energy in eV from the Fermi level. An orbital's share counts only what lies in the atoms' spheres. Energies with no states are left out. Columns: total, O p, V d, Sn p, up, down.
-8.0: 0.20 0.07 0.00 0.01 0.11 0.10
-7.8: 0.26 0.10 0.00 0.02 0.14 0.13
-7.6: 0.29 0.12 0.01 0.03 0.15 0.15
-7.4: 0.17 0.08 0.00 0.02 0.08 0.09
-7.2: 0.21 0.10 0.01 0.03 0.12 0.09
-7.0: 0.34 0.16 0.01 0.04 0.17 0.16
-6.8: 0.40 0.19 0.02 0.04 0.22 0.18
-6.6: 0.56 0.26 0.03 0.05 0.29 0.27
-6.4: 0.63 0.30 0.04 0.05 0.33 0.30
-6.2: 0.69 0.34 0.04 0.05 0.34 0.35
-6.0: 0.65 0.33 0.04 0.04 0.32 0.33
-5.8: 0.69 0.36 0.04 0.04 0.35 0.34
-5.6: 0.75 0.40 0.04 0.05 0.37 0.38
-5.4: 0.69 0.38 0.04 0.04 0.35 0.34
-5.2: 0.69 0.38 0.05 0.03 0.35 0.34
-5.0: 0.73 0.41 0.05 0.03 0.36 0.38
-4.8: 0.74 0.42 0.05 0.02 0.37 0.37
-4.6: 0.73 0.43 0.04 0.02 0.36 0.37
-4.4: 0.76 0.45 0.04 0.02 0.38 0.38
-4.2: 0.83 0.50 0.04 0.02 0.41 0.42
-4.0: 0.87 0.54 0.03 0.02 0.43 0.44
-3.8: 0.85 0.54 0.03 0.02 0.42 0.43
-3.6: 0.87 0.56 0.03 0.02 0.43 0.44
-3.4: 0.91 0.60 0.02 0.01 0.44 0.47
-3.2: 0.83 0.54 0.02 0.01 0.40 0.42
-3.0: 0.62 0.40 0.01 0.01 0.30 0.32
-2.8: 0.41 0.24 0.01 0.01 0.20 0.21
-2.6: 0.44 0.23 0.01 0.01 0.22 0.22
-2.4: 0.45 0.23 0.01 0.01 0.22 0.23
-2.2: 0.23 0.10 0.01 0.01 0.11 0.12
-2.0: 0.17 0.06 0.00 0.02 0.08 0.09
-1.8: 0.10 0.03 0.00 0.01 0.05 0.05
-1.6: 0.07 0.02 0.00 0.01 0.03 0.03
-1.4: 0.04 0.01 0.00 0.01 0.02 0.02
-1.2: 0.07 0.01 0.01 0.01 0.04 0.03
-1.0: 0.13 0.01 0.08 0.00 0.12 0.01
-0.8: 0.25 0.02 0.17 0.01 0.24 0.01
-0.6: 0.34 0.03 0.24 0.01 0.33 0.01
-0.4: 0.27 0.03 0.18 0.01 0.25 0.01
-0.2: 0.25 0.03 0.14 0.02 0.22 0.03
0.0: 0.22 0.03 0.13 0.02 0.19 0.03
0.2: 0.04 0.01 0.01 0.01 0.04 0.00
0.4: 0.03 0.00 0.02 0.00 0.03 0.00
0.6: 0.12 0.01 0.09 0.00 0.12 0.00
0.8: 0.13 0.01 0.09 0.00 0.13 0.00
1.0: 0.26 0.03 0.15 0.02 0.22 0.03
1.2: 0.23 0.03 0.11 0.03 0.17 0.06
1.4: 0.25 0.03 0.13 0.01 0.17 0.08
1.6: 0.35 0.04 0.21 0.01 0.17 0.18
1.8: 0.31 0.04 0.19 0.01 0.14 0.17
2.0: 0.31 0.03 0.19 0.01 0.07 0.24
2.2: 0.41 0.04 0.23 0.02 0.09 0.32
2.4: 0.48 0.05 0.26 0.03 0.16 0.32
2.6: 0.51 0.05 0.28 0.03 0.18 0.32
2.8: 0.54 0.06 0.31 0.03 0.19 0.35
3.0: 0.60 0.06 0.34 0.03 0.18 0.42
3.2: 0.52 0.06 0.28 0.03 0.18 0.33
3.4: 0.51 0.08 0.25 0.04 0.24 0.27
3.6: 0.49 0.08 0.23 0.04 0.24 0.25
3.8: 0.43 0.07 0.18 0.04 0.17 0.25
4.0: 0.42 0.08 0.16 0.04 0.17 0.24
4.2: 0.40 0.08 0.15 0.04 0.17 0.23
4.4: 0.36 0.08 0.12 0.04 0.14 0.23
4.6: 0.31 0.07 0.08 0.04 0.13 0.18
4.8: 0.34 0.08 0.09 0.04 0.13 0.21
5.0: 0.23 0.05 0.05 0.03 0.07 0.16
5.2: 0.20 0.04 0.03 0.04 0.08 0.12
5.4: 0.18 0.03 0.02 0.05 0.08 0.10
5.6: 0.19 0.03 0.01 0.05 0.10 0.09
5.8: 0.26 0.04 0.01 0.07 0.13 0.13
6.0: 0.22 0.03 0.01 0.07 0.11 0.11
6.2: 0.17 0.02 0.01 0.05 0.08 0.09
6.4: 0.16 0.02 0.01 0.05 0.09 0.07
6.6: 0.19 0.03 0.01 0.06 0.09 0.10
6.8: 0.14 0.02 0.00 0.04 0.07 0.07
7.0: 0.18 0.03 0.00 0.05 0.10 0.08
7.2: 0.24 0.04 0.01 0.06 0.12 0.12

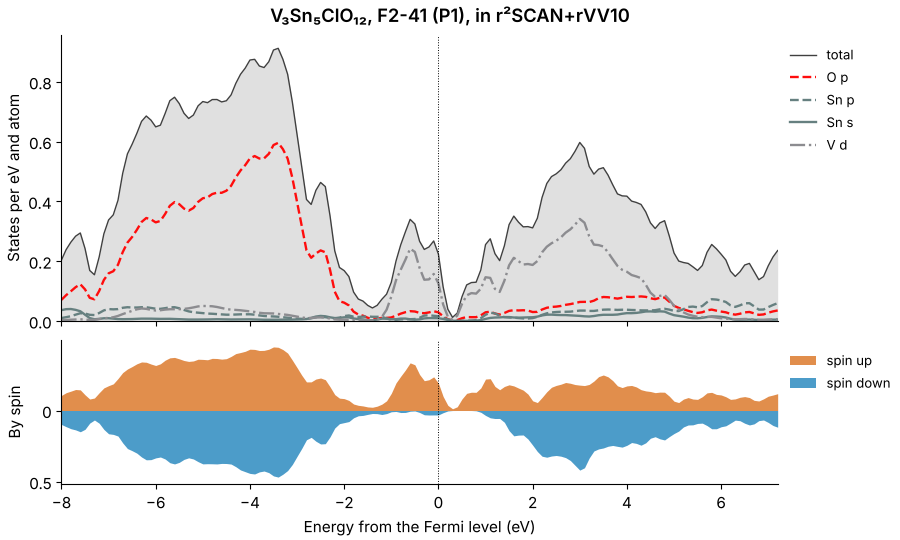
Density of states of F2-41, smeared by 0.1 eV. It is a metal. No bands along a path were calculated for this cell of 42 atoms.

F2-5, an ordering of polymorph F2, has 42 atoms in the cell that was calculated.
Its relaxation, from the learned potential's structure, with the volume in Å³/atom, the pressure in GPa, the largest force in eV/Å and the energy in meV/atom above the last step's:
13.208 +1.71 0.456 +3.33
13.434 +0.49 0.555 +3.95
13.312 +0.15 0.360 +1.26
13.293 -0.01 0.223 +0.86
13.320 +0.01 0.168 +0.54
13.315 -0.01 0.122 +0.42
13.302 +0.06 0.099 +0.30
13.302 +0.03 0.135 +0.29
13.318 +0.09 0.125 +0.17
13.314 +0.04 0.084 +0.05
13.318 -0.09 0.134 +0.19
13.319 0.00 0.020 0.00
The relaxation didn't finish. Its last structure:
P1; a 6.245, b 7.316, c 12.803, α 98.4, β 96.9, γ 101.9
V 0.644 0.120 0.430
V 0.735 0.055 0.866
V 0.943 0.433 0.285
V 0.233 0.057 0.866
V 0.116 0.378 0.064
V 0.417 0.428 0.283
Sn 0.901 0.683 0.903
Sn 0.288 0.963 0.171
Sn 0.010 0.339 0.690
Sn 0.617 0.384 0.067
Sn 0.354 0.777 0.621
Sn 0.402 0.688 0.905
Sn 0.791 0.967 0.172
Sn 0.162 0.188 0.437
Sn 0.512 0.335 0.690
Sn 0.856 0.786 0.625
Cl 0.074 0.842 0.384
Cl 0.724 0.500 0.435
O 0.183 0.520 0.208
O 0.422 0.875 0.794
O 0.792 0.504 0.658
O 0.212 0.446 0.391
O 0.712 0.862 0.968
O 0.385 0.533 0.024
O 0.036 0.197 0.943
O 0.739 0.185 0.742
O 0.854 0.249 0.133
O 0.443 0.179 0.538
O 0.864 0.172 0.327
O 0.099 0.532 0.831
O 0.684 0.522 0.221
O 0.924 0.881 0.800
O 0.287 0.487 0.640
O 0.209 0.864 0.968
O 0.899 0.533 0.024
O 0.532 0.182 0.935
O 0.235 0.186 0.741
O 0.344 0.246 0.132
O 0.927 0.183 0.537
O 0.395 0.170 0.326
O 0.592 0.527 0.834
O 0.586 0.895 0.405
V has 5 or 6 Cl/O at 1.59–2.53 Å; Sn has 2 to 6 Cl/O at 2.02–2.89 Å.
By those neighbours, the V polyhedra share corners and edges with one another and form chains; the Sn polyhedra share corners and edges with one another and form a three-dimensional network. All the bonds between cations and anions together form a three-dimensional network.

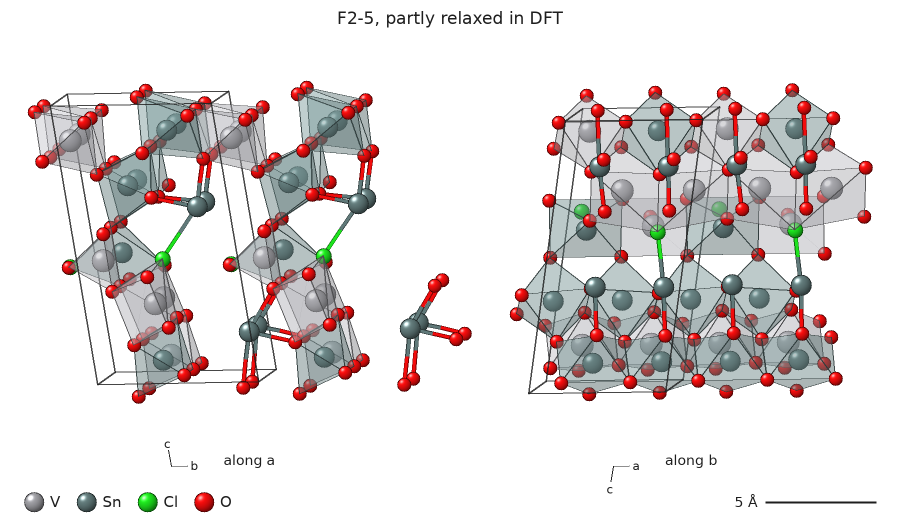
F2-5, partly relaxed in DFT, seen along a (left) and along b (right), with its conventional cell outlined. Polyhedra are drawn round V and Sn where four to nine neighbours enclose it.

Volume 13.32 Å³/atom. Energy +9.4 meV/atom above DFT's lowest, where the learned potential had +6.8 above its own lowest of these.
On the final k-mesh, 6×5×3, the largest force is 0.162 eV/Å.
It is a metal, with 0.083 states per eV and atom at the Fermi level (0.080 up and 0.002 down), whose weight in the atoms' spheres is 77% V d, 14% O p and 4% Sn p.
The net moment's size is 10.00 μB for the 42 atoms, with O -0.13 to 0.01 and V 0.97 to 1.67 in the atoms' spheres.
The relaxation and the bands in r²SCAN+rVV10 took 27096 s on 16 CPU cores (AMD EPYC), not counting earlier runs of it.
The density of states per eV and atom, smeared by 0.1 eV, against the energy in eV from the Fermi level. An orbital's share counts only what lies in the atoms' spheres. Energies with no states are left out. Columns: total, O p, Cl p, V d, Sn p, up, down.
-8.0: 0.22 0.09 0.00 0.00 0.02 0.12 0.11
-7.8: 0.23 0.09 0.00 0.00 0.02 0.12 0.11
-7.6: 0.26 0.11 0.00 0.01 0.02 0.13 0.13
-7.4: 0.31 0.15 0.00 0.01 0.04 0.17 0.14
-7.2: 0.38 0.19 0.00 0.01 0.05 0.20 0.18
-7.0: 0.38 0.19 0.01 0.02 0.04 0.21 0.18
-6.8: 0.52 0.25 0.01 0.02 0.04 0.28 0.24
-6.6: 0.58 0.29 0.01 0.03 0.04 0.29 0.30
-6.4: 0.59 0.29 0.01 0.03 0.04 0.28 0.30
-6.2: 0.62 0.32 0.01 0.03 0.04 0.32 0.30
-6.0: 0.76 0.40 0.01 0.04 0.04 0.40 0.37
-5.8: 0.70 0.37 0.01 0.04 0.04 0.34 0.37
-5.6: 0.71 0.38 0.02 0.04 0.03 0.36 0.34
-5.4: 0.72 0.39 0.02 0.05 0.03 0.35 0.37
-5.2: 0.73 0.40 0.02 0.05 0.03 0.36 0.36
-5.0: 0.74 0.41 0.02 0.05 0.02 0.37 0.38
-4.8: 0.74 0.43 0.02 0.05 0.02 0.37 0.37
-4.6: 0.81 0.48 0.02 0.05 0.02 0.41 0.41
-4.4: 0.85 0.52 0.02 0.04 0.02 0.43 0.43
-4.2: 0.89 0.55 0.02 0.04 0.02 0.44 0.45
-4.0: 0.92 0.57 0.03 0.04 0.02 0.46 0.45
-3.8: 1.03 0.67 0.03 0.04 0.02 0.51 0.52
-3.6: 1.01 0.67 0.03 0.03 0.01 0.48 0.53
-3.4: 0.89 0.59 0.03 0.02 0.01 0.43 0.46
-3.2: 0.57 0.35 0.03 0.02 0.01 0.28 0.29
-3.0: 0.47 0.25 0.04 0.01 0.01 0.24 0.23
-2.8: 0.43 0.20 0.05 0.01 0.01 0.21 0.22
-2.6: 0.31 0.12 0.04 0.01 0.01 0.15 0.17
-2.4: 0.13 0.05 0.01 0.00 0.01 0.07 0.07
-2.2: 0.10 0.03 0.01 0.00 0.01 0.05 0.06
-2.0: 0.06 0.02 0.00 0.00 0.01 0.03 0.03
-1.8: 0.03 0.01 0.00 0.00 0.01 0.01 0.02
-1.6: 0.06 0.01 0.00 0.00 0.01 0.03 0.03
-1.4: 0.08 0.01 0.00 0.02 0.01 0.05 0.03
-1.2: 0.14 0.01 0.00 0.08 0.01 0.12 0.02
-1.0: 0.22 0.02 0.00 0.16 0.00 0.21 0.00
-0.8: 0.23 0.02 0.00 0.16 0.01 0.23 0.00
-0.6: 0.33 0.03 0.00 0.21 0.02 0.30 0.03
-0.4: 0.26 0.03 0.00 0.15 0.02 0.23 0.04
-0.2: 0.16 0.02 0.00 0.09 0.01 0.15 0.02
0.0: 0.05 0.01 0.00 0.04 0.00 0.05 0.00
0.2: 0.11 0.01 0.00 0.08 0.00 0.11 0.00
0.4: 0.09 0.01 0.00 0.07 0.00 0.09 0.00
0.6: 0.10 0.01 0.00 0.06 0.01 0.09 0.00
0.8: 0.20 0.02 0.00 0.10 0.03 0.16 0.04
1.0: 0.14 0.01 0.00 0.04 0.03 0.09 0.05
1.2: 0.13 0.01 0.00 0.05 0.01 0.09 0.04
1.4: 0.16 0.02 0.00 0.08 0.01 0.09 0.07
1.6: 0.47 0.05 0.00 0.28 0.01 0.20 0.27
1.8: 0.52 0.06 0.00 0.31 0.02 0.25 0.26
2.0: 0.41 0.04 0.00 0.23 0.02 0.17 0.24
2.2: 0.43 0.04 0.00 0.24 0.03 0.13 0.30
2.4: 0.52 0.05 0.00 0.28 0.04 0.14 0.38
2.6: 0.61 0.07 0.00 0.34 0.04 0.22 0.39
2.8: 0.58 0.07 0.00 0.32 0.03 0.25 0.33
3.0: 0.62 0.08 0.00 0.35 0.04 0.27 0.36
3.2: 0.52 0.07 0.00 0.27 0.04 0.24 0.28
3.4: 0.40 0.07 0.00 0.18 0.03 0.16 0.25
3.6: 0.47 0.08 0.00 0.21 0.04 0.19 0.28
3.8: 0.47 0.08 0.00 0.20 0.04 0.20 0.26
4.0: 0.45 0.09 0.00 0.16 0.04 0.19 0.26
4.2: 0.46 0.10 0.00 0.14 0.04 0.19 0.27
4.4: 0.40 0.09 0.00 0.12 0.04 0.12 0.28
4.6: 0.24 0.06 0.00 0.06 0.03 0.07 0.17
4.8: 0.24 0.05 0.00 0.05 0.04 0.09 0.15
5.0: 0.21 0.04 0.00 0.03 0.05 0.09 0.12
5.2: 0.24 0.04 0.00 0.02 0.07 0.12 0.12
5.4: 0.22 0.03 0.00 0.01 0.07 0.11 0.12
5.6: 0.23 0.03 0.00 0.01 0.08 0.11 0.12
5.8: 0.18 0.02 0.00 0.01 0.06 0.09 0.09
6.0: 0.14 0.02 0.00 0.01 0.05 0.07 0.08
6.2: 0.14 0.02 0.00 0.01 0.05 0.08 0.06
6.4: 0.15 0.02 0.00 0.01 0.05 0.07 0.08
6.6: 0.17 0.02 0.00 0.00 0.05 0.09 0.08
6.8: 0.22 0.03 0.00 0.00 0.06 0.11 0.10

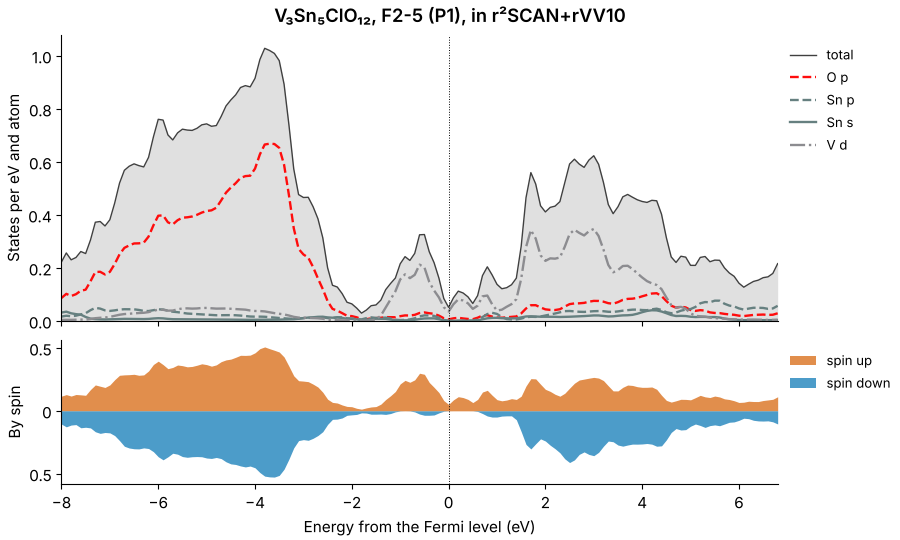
Density of states of F2-5, smeared by 0.1 eV. It is a metal. No bands along a path were calculated for this cell of 42 atoms.

F3-1, one ordering of polymorph F3, has 63 atoms in the cell that was calculated.
Its relaxation, from the learned potential's structure, with the volume in Å³/atom, the pressure in GPa, the largest force in eV/Å and the energy in meV/atom above the last step's:
13.900 +1.70 0.442 +1.91
14.178 +0.31 0.417 +2.07
14.025 -0.01 0.077 +0.06
14.025 -0.02 0.077 +0.06
14.297 -1.36 0.164 +1.12
14.029 -0.09 0.042 +0.01
14.029 -0.01 0.042 +0.01
13.797 +1.16 0.076 +0.86
14.029 -0.01 0.042 +0.01
13.799 +1.18 0.075 +0.84
14.027 -0.25 0.039 +0.01
13.993 +0.17 0.026 +0.01
14.009 +0.20 0.026 -0.01
14.009 +0.10 0.024 -0.01
14.243 -1.03 0.097 +0.74
14.034 -0.01 0.034 0.00
The relaxation didn't finish. Its last structure:
P1; a 9.514, b 9.990, c 11.079, α 113.0, β 106.6, γ 99.2
V 0.503 0.512 0.760
V 0.362 0.747 0.709
V 0.209 0.311 0.475
V 0.840 0.515 0.760
V 0.694 0.749 0.711
V 0.584 0.933 0.286
V 0.172 0.512 0.758
V 0.028 0.752 0.710
V 0.098 0.743 0.424
Sn 0.416 0.122 0.684
Sn 0.281 0.349 0.172
Sn 0.255 0.939 0.294
Sn 0.656 0.957 0.994
Sn 0.426 0.741 0.412
Sn 0.745 0.116 0.676
Sn 0.613 0.346 0.163
Sn 0.538 0.312 0.467
Sn 0.990 0.961 0.990
Sn 0.762 0.741 0.412
Sn 0.081 0.122 0.684
Sn 0.951 0.353 0.174
Sn 0.920 0.938 0.294
Sn 0.877 0.310 0.467
Sn 0.325 0.958 0.994
Cl 0.384 0.482 0.914
Cl 0.717 0.479 0.910
Cl 0.048 0.475 0.907
O 0.341 0.347 0.374
O 0.184 0.924 0.097
O 0.205 0.618 0.360
O 0.302 0.523 0.646
O 0.497 0.771 0.613
O 0.137 0.093 0.366
O 0.066 0.187 0.106
O 0.447 0.957 0.864
O 0.319 0.923 0.486
O 0.417 0.291 0.600
O 0.566 0.730 0.834
O 0.380 0.790 0.245
O 0.683 0.353 0.372
O 0.520 0.923 0.101
O 0.553 0.602 0.359
O 0.637 0.526 0.647
O 0.834 0.774 0.614
O 0.470 0.084 0.357
O 0.402 0.187 0.111
O 0.778 0.958 0.863
O 0.644 0.917 0.476
O 0.749 0.293 0.599
O 0.901 0.733 0.834
O 0.713 0.789 0.245
O 0.022 0.345 0.373
O 0.855 0.923 0.097
O 0.907 0.617 0.364
O 0.970 0.527 0.645
O 0.167 0.778 0.608
O 0.795 0.082 0.358
O 0.734 0.185 0.112
O 0.117 0.960 0.864
O 0.980 0.922 0.486
O 0.080 0.291 0.600
O 0.231 0.731 0.831
O 0.053 0.793 0.263
V has 4 or 6 Cl/O at 1.80–2.40 Å (uncounted ones from 2.25); Sn has 2 to 6 O at 1.99–2.24 Å.
By those neighbours, the V polyhedra share corners and edges with one another and form isolated groups and chains; the Sn polyhedra share corners and edges with one another and form chains. All the bonds between cations and anions together form a three-dimensional network.

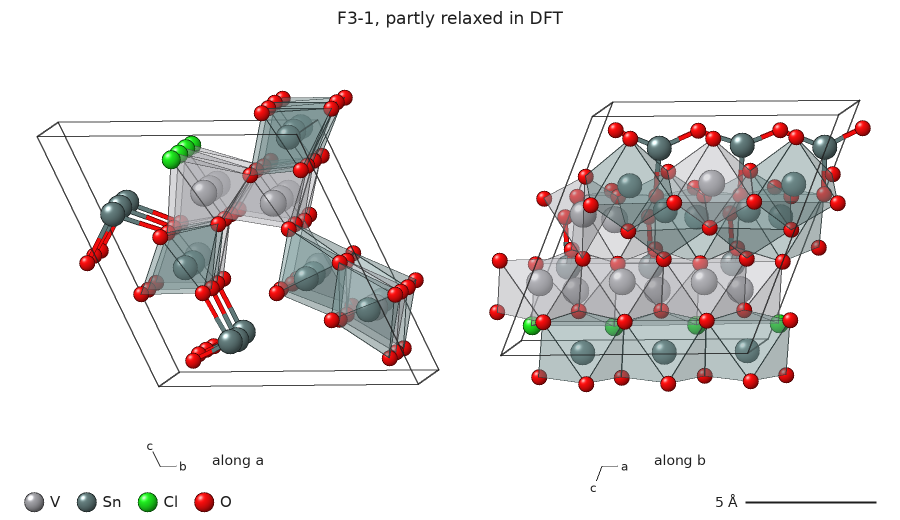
F3-1, partly relaxed in DFT, seen along a (left) and along b (right), with its conventional cell outlined. Polyhedra are drawn round V and Sn where four to nine neighbours enclose it.

Volume 14.03 Å³/atom. Energy +21.2 meV/atom above DFT's lowest, where the learned potential had +11.1 above its own lowest of these.
On the final k-mesh, 4×4×4, the largest force is 0.170 eV/Å.
It is a metal, with 0.103 states per eV and atom at the Fermi level (0.103 up and 0.000 down), whose weight in the atoms' spheres is 79% V d and 16% O p.
The net moment's size is 16.50 μB for the 63 atoms, with V 0.81 to 1.73 in the atoms' spheres.
The relaxation and the bands in r²SCAN+rVV10 took 30300 s on 16 CPU cores (AMD EPYC), not counting earlier runs of it.
The density of states per eV and atom, smeared by 0.1 eV, against the energy in eV from the Fermi level. An orbital's share counts only what lies in the atoms' spheres. Energies with no states are left out. Columns: total, O p, V d, Sn p, up, down.
-8.0: 0.24 0.09 0.00 0.01 0.12 0.12
-7.8: 0.29 0.11 0.01 0.02 0.15 0.13
-7.6: 0.26 0.11 0.01 0.02 0.12 0.14
-7.4: 0.17 0.08 0.01 0.02 0.10 0.07
-7.2: 0.33 0.17 0.01 0.04 0.19 0.14
-7.0: 0.39 0.19 0.02 0.04 0.20 0.18
-6.8: 0.49 0.25 0.02 0.04 0.27 0.22
-6.6: 0.57 0.28 0.03 0.04 0.29 0.27
-6.4: 0.61 0.30 0.03 0.04 0.29 0.31
-6.2: 0.59 0.29 0.03 0.04 0.29 0.30
-6.0: 0.56 0.28 0.03 0.03 0.29 0.28
-5.8: 0.65 0.33 0.04 0.04 0.33 0.32
-5.6: 0.70 0.36 0.04 0.04 0.35 0.35
-5.4: 0.68 0.36 0.04 0.04 0.33 0.35
-5.2: 0.72 0.39 0.04 0.04 0.38 0.34
-5.0: 0.75 0.41 0.05 0.03 0.37 0.38
-4.8: 0.78 0.41 0.05 0.03 0.39 0.39
-4.6: 0.87 0.47 0.05 0.03 0.43 0.44
-4.4: 0.88 0.50 0.04 0.02 0.45 0.44
-4.2: 0.88 0.51 0.04 0.02 0.44 0.45
-4.0: 0.91 0.52 0.03 0.02 0.44 0.47
-3.8: 0.97 0.58 0.03 0.02 0.48 0.49
-3.6: 0.94 0.59 0.03 0.02 0.46 0.48
-3.4: 0.92 0.61 0.02 0.01 0.45 0.47
-3.2: 0.94 0.65 0.02 0.01 0.45 0.49
-3.0: 0.70 0.47 0.01 0.01 0.33 0.37
-2.8: 0.36 0.23 0.01 0.01 0.17 0.18
-2.6: 0.22 0.13 0.00 0.01 0.10 0.12
-2.4: 0.05 0.02 0.00 0.00 0.02 0.03
-2.2: 0.06 0.02 0.00 0.01 0.03 0.02
-2.0: 0.05 0.02 0.00 0.00 0.03 0.02
-1.8: 0.12 0.05 0.01 0.01 0.07 0.06
-1.6: 0.14 0.05 0.01 0.01 0.07 0.07
-1.4: 0.11 0.03 0.01 0.02 0.05 0.06
-1.2: 0.12 0.03 0.02 0.01 0.08 0.04
-1.0: 0.14 0.02 0.05 0.01 0.09 0.04
-0.8: 0.22 0.02 0.15 0.00 0.22 0.00
-0.6: 0.42 0.04 0.28 0.01 0.40 0.02
-0.4: 0.36 0.04 0.23 0.02 0.34 0.02
-0.2: 0.23 0.03 0.16 0.00 0.23 0.00
0.0: 0.10 0.01 0.06 0.00 0.10 0.00
0.2: 0.01 0.00 0.01 0.00 0.01 0.00
0.4: 0.10 0.01 0.07 0.00 0.10 0.00
0.6: 0.23 0.02 0.16 0.01 0.22 0.01
0.8: 0.18 0.02 0.10 0.02 0.16 0.02
1.0: 0.18 0.02 0.12 0.01 0.18 0.01
1.2: 0.21 0.03 0.14 0.00 0.15 0.07
1.4: 0.18 0.02 0.11 0.00 0.03 0.15
1.6: 0.23 0.02 0.13 0.01 0.02 0.22
1.8: 0.23 0.02 0.11 0.01 0.04 0.19
2.0: 0.32 0.03 0.15 0.03 0.09 0.22
2.2: 0.38 0.04 0.17 0.04 0.14 0.24
2.4: 0.45 0.05 0.22 0.03 0.20 0.25
2.6: 0.53 0.05 0.28 0.03 0.23 0.30
2.8: 0.59 0.06 0.33 0.03 0.28 0.31
3.0: 0.64 0.07 0.37 0.03 0.26 0.37
3.2: 0.59 0.07 0.34 0.03 0.25 0.35
3.4: 0.49 0.07 0.26 0.03 0.21 0.28
3.6: 0.50 0.08 0.25 0.04 0.20 0.30
3.8: 0.44 0.07 0.21 0.03 0.16 0.28
4.0: 0.46 0.08 0.20 0.04 0.16 0.30
4.2: 0.45 0.08 0.16 0.05 0.17 0.28
4.4: 0.39 0.08 0.13 0.05 0.14 0.25
4.6: 0.34 0.07 0.11 0.04 0.10 0.24
4.8: 0.32 0.08 0.06 0.04 0.14 0.19
5.0: 0.31 0.07 0.03 0.06 0.15 0.16
5.2: 0.25 0.05 0.02 0.06 0.09 0.16
5.4: 0.20 0.04 0.01 0.05 0.09 0.11
5.6: 0.16 0.03 0.01 0.05 0.08 0.08
5.8: 0.17 0.03 0.01 0.05 0.08 0.08
6.0: 0.11 0.02 0.00 0.03 0.05 0.06
6.2: 0.13 0.02 0.00 0.04 0.07 0.06
6.4: 0.20 0.03 0.01 0.06 0.11 0.10

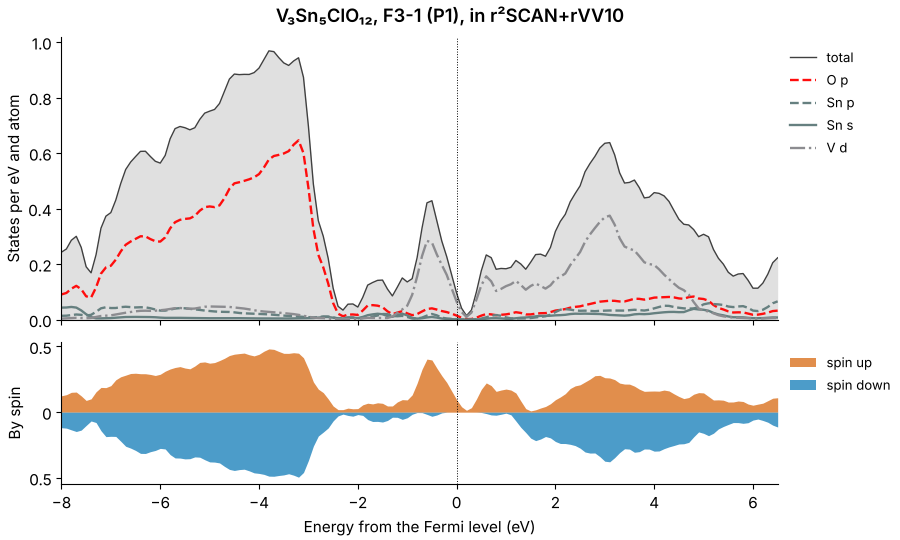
Density of states of F3-1, smeared by 0.1 eV. It is a metal. No bands along a path were calculated for this cell of 63 atoms.

F3-123, an ordering of polymorph F3, has 63 atoms in the cell that was calculated.
The relaxation didn't finish. Its last structure:
P1; a 9.512, b 10.042, c 11.232, α 114.1, β 106.4, γ 99.0
V 0.504 0.512 0.755
V 0.369 0.753 0.716
V 0.212 0.315 0.471
V 0.656 0.956 0.992
V 0.830 0.503 0.745
V 0.693 0.753 0.717
V 0.540 0.315 0.472
V 0.168 0.504 0.746
V 0.873 0.310 0.467
Sn 0.417 0.135 0.683
Sn 0.284 0.348 0.181
Sn 0.255 0.943 0.291
Sn 0.429 0.742 0.416
Sn 0.748 0.130 0.682
Sn 0.620 0.342 0.182
Sn 0.585 0.940 0.286
Sn 0.988 0.959 0.995
Sn 0.761 0.746 0.414
Sn 0.084 0.134 0.682
Sn 0.946 0.341 0.182
Sn 0.027 0.753 0.706
Sn 0.919 0.942 0.287
Sn 0.329 0.960 0.995
Sn 0.097 0.746 0.414
Cl 0.382 0.481 0.905
Cl 0.715 0.479 0.905
Cl 0.048 0.485 0.901
O 0.350 0.342 0.379
O 0.186 0.921 0.095
O 0.218 0.605 0.356
O 0.302 0.525 0.642
O 0.502 0.779 0.617
O 0.136 0.092 0.361
O 0.070 0.186 0.120
O 0.457 0.958 0.873
O 0.315 0.924 0.480
O 0.415 0.291 0.599
O 0.567 0.731 0.835
O 0.380 0.789 0.246
O 0.685 0.336 0.375
O 0.522 0.917 0.091
O 0.554 0.604 0.356
O 0.635 0.525 0.642
O 0.831 0.790 0.618
O 0.470 0.092 0.361
O 0.405 0.186 0.120
O 0.778 0.958 0.873
O 0.645 0.923 0.478
O 0.746 0.288 0.597
O 0.901 0.730 0.831
O 0.714 0.788 0.245
O 0.009 0.335 0.375
O 0.844 0.917 0.091
O 0.893 0.612 0.373
O 0.964 0.519 0.633
O 0.178 0.791 0.618
O 0.803 0.091 0.365
O 0.726 0.156 0.104
O 0.120 0.973 0.876
O 0.981 0.925 0.479
O 0.080 0.289 0.596
O 0.230 0.731 0.830
O 0.047 0.789 0.245
V has 6 Cl/O at 1.76–2.42 Å; Sn has 2 to 6 O at 1.99–2.25 Å.
By those neighbours, the V polyhedra share corners and edges with one another and form chains; the Sn polyhedra share corners and edges with one another and form sheets. All the bonds between cations and anions together form a three-dimensional network.
Volume 14.17 Å³/atom. Energy +31.9 meV/atom above DFT's lowest, where the learned potential had +20.0 above its own lowest of these.
On the final k-mesh, 3×3×3, the largest force is 0.128 eV/Å.
It is a metal, with 0.098 states per eV and atom at the Fermi level (0.098 up and 0.000 down), whose weight in the atoms' spheres is 81% V d and 14% O p.
The net moment's size is 16.67 μB for the 63 atoms, with O -0.08 to 0.02 and V 1.16 to 1.72 in the atoms' spheres.
The relaxation and the bands in r²SCAN+rVV10 took 9628 s on 16 CPU cores (AMD EPYC), not counting earlier runs of it.

F3-48, an ordering of polymorph F3, has 63 atoms in the cell that was calculated.
The relaxation didn't finish. Its last structure:
P1; a 9.517, b 9.999, c 11.214, α 114.3, β 106.3, γ 99.4
V 0.508 0.521 0.762
V 0.372 0.760 0.716
V 0.659 0.963 0.995
V 0.426 0.743 0.419
V 0.837 0.511 0.760
V 0.694 0.762 0.714
V 0.743 0.734 0.413
V 0.173 0.514 0.760
V 0.875 0.308 0.474
Sn 0.410 0.120 0.675
Sn 0.285 0.358 0.172
Sn 0.249 0.922 0.281
Sn 0.206 0.312 0.467
Sn 0.742 0.117 0.674
Sn 0.629 0.357 0.184
Sn 0.583 0.925 0.283
Sn 0.544 0.313 0.467
Sn 0.991 0.965 0.998
Sn 0.077 0.122 0.674
Sn 0.946 0.342 0.179
Sn 0.026 0.755 0.703
Sn 0.912 0.928 0.283
Sn 0.333 0.968 0.000
Sn 0.087 0.732 0.406
Cl 0.386 0.488 0.912
Cl 0.716 0.484 0.911
Cl 0.050 0.483 0.910
O 0.354 0.359 0.378
O 0.184 0.916 0.091
O 0.225 0.604 0.350
O 0.306 0.531 0.648
O 0.501 0.773 0.608
O 0.132 0.079 0.351
O 0.078 0.193 0.133
O 0.460 0.966 0.876
O 0.307 0.914 0.474
O 0.414 0.291 0.596
O 0.570 0.740 0.836
O 0.380 0.778 0.246
O 0.693 0.347 0.377
O 0.523 0.920 0.093
O 0.559 0.608 0.353
O 0.638 0.531 0.648
O 0.828 0.788 0.610
O 0.464 0.080 0.354
O 0.411 0.196 0.132
O 0.783 0.967 0.875
O 0.642 0.914 0.476
O 0.743 0.290 0.598
O 0.900 0.735 0.830
O 0.711 0.777 0.247
O 0.011 0.348 0.378
O 0.844 0.919 0.091
O 0.879 0.610 0.375
O 0.968 0.522 0.645
O 0.177 0.785 0.613
O 0.802 0.085 0.364
O 0.733 0.168 0.113
O 0.123 0.978 0.876
O 0.980 0.917 0.475
O 0.084 0.290 0.597
O 0.233 0.737 0.830
O 0.038 0.774 0.234
V has 5 or 6 Cl/O at 1.74–2.39 Å (uncounted ones from 2.38); Sn has 2 to 6 O at 2.00–2.24 Å.
By those neighbours, the V polyhedra share corners and edges with one another and form chains; the Sn polyhedra share corners and edges with one another and form sheets. All the bonds between cations and anions together form a three-dimensional network.
Volume 14.05 Å³/atom. Energy +27.4 meV/atom above DFT's lowest, where the learned potential had +15.9 above its own lowest of these.
On the final k-mesh, 3×3×3, the largest force is 0.855 eV/Å.
It is a metal, with 0.135 states per eV and atom at the Fermi level (0.132 up and 0.003 down), whose weight in the atoms' spheres is 80% V d, 12% O p and 4% Sn p.
The net moment's size is 16.67 μB for the 63 atoms, with O -0.09 to 0.02, V 1.09 to 1.81 and Sn 0.00 to 0.05 in the atoms' spheres.
The relaxation and the bands in r²SCAN+rVV10 took 17809 s on 16 CPU cores (Intel(R) Xeon(R) Processor), not counting earlier runs of it.

F3-8, an ordering of polymorph F3, has 63 atoms in the cell that was calculated.
Its relaxation, from the learned potential's structure, with the volume in Å³/atom, the pressure in GPa, the largest force in eV/Å and the energy in meV/atom above the last step's:
13.904 +1.64 0.410 +1.87
14.170 +0.29 0.396 +2.01
13.904 +1.65 0.410 +1.87
14.174 +0.27 0.396 +2.02
14.036 -0.07 0.094 +0.11
14.036 -0.17 0.146 +0.13
14.031 0.00 0.037 0.00
The relaxation didn't finish. Its last structure:
P1; a 9.511, b 9.974, c 11.092, α 112.9, β 106.6, γ 99.1
V 0.505 0.514 0.759
V 0.363 0.754 0.711
V 0.840 0.512 0.758
V 0.695 0.750 0.711
V 0.586 0.938 0.289
V 0.169 0.512 0.757
V 0.027 0.746 0.708
V 0.874 0.305 0.471
V 0.098 0.743 0.424
Sn 0.414 0.119 0.683
Sn 0.279 0.347 0.163
Sn 0.253 0.932 0.290
Sn 0.205 0.315 0.469
Sn 0.657 0.959 0.994
Sn 0.426 0.741 0.413
Sn 0.744 0.118 0.675
Sn 0.617 0.347 0.172
Sn 0.545 0.311 0.467
Sn 0.990 0.959 0.990
Sn 0.762 0.742 0.413
Sn 0.080 0.121 0.684
Sn 0.949 0.355 0.175
Sn 0.917 0.938 0.293
Sn 0.324 0.957 0.993
Cl 0.380 0.472 0.905
Cl 0.716 0.477 0.908
Cl 0.052 0.483 0.913
O 0.348 0.350 0.371
O 0.183 0.920 0.095
O 0.208 0.616 0.366
O 0.303 0.529 0.645
O 0.500 0.777 0.616
O 0.134 0.085 0.357
O 0.068 0.187 0.110
O 0.447 0.961 0.865
O 0.317 0.921 0.484
O 0.414 0.292 0.598
O 0.565 0.732 0.834
O 0.381 0.787 0.244
O 0.690 0.347 0.374
O 0.522 0.927 0.103
O 0.554 0.602 0.362
O 0.636 0.526 0.646
O 0.835 0.774 0.615
O 0.468 0.082 0.357
O 0.401 0.187 0.111
O 0.780 0.958 0.864
O 0.644 0.919 0.476
O 0.747 0.291 0.600
O 0.900 0.731 0.833
O 0.711 0.791 0.246
O 0.007 0.344 0.372
O 0.854 0.923 0.097
O 0.906 0.618 0.362
O 0.969 0.522 0.645
O 0.165 0.781 0.609
O 0.799 0.091 0.364
O 0.734 0.186 0.106
O 0.115 0.957 0.863
O 0.979 0.923 0.485
O 0.083 0.290 0.599
O 0.234 0.731 0.831
O 0.050 0.791 0.262
V has 4 or 6 Cl/O at 1.80–2.40 Å (uncounted ones from 2.25); Sn has 2 to 6 O at 2.00–2.27 Å.
By those neighbours, the V polyhedra share corners and edges with one another and form chains; the Sn polyhedra share corners and edges with one another and form chains. All the bonds between cations and anions together form a three-dimensional network.

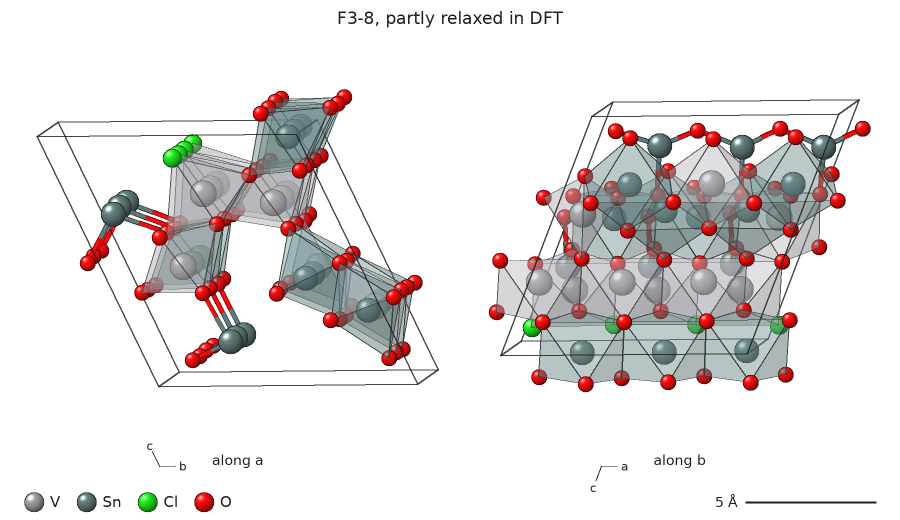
F3-8, partly relaxed in DFT, seen along a (left) and along b (right), with its conventional cell outlined. Polyhedra are drawn round V and Sn where four to nine neighbours enclose it.

Volume 14.03 Å³/atom. Energy +21.8 meV/atom above DFT's lowest, where the learned potential had +12.1 above its own lowest of these.
On the final k-mesh, 4×4×4, the largest force is 0.171 eV/Å.
It is a metal, with 0.104 states per eV and atom at the Fermi level (0.104 up and 0.000 down), whose weight in the atoms' spheres is 79% V d and 16% O p.
The net moment's size is 16.50 μB for the 63 atoms, with V 0.86 to 1.73 in the atoms' spheres.
The relaxation and the bands in r²SCAN+rVV10 took 31024 s on 16 CPU cores (AMD EPYC), not counting earlier runs of it.
The density of states per eV and atom, smeared by 0.1 eV, against the energy in eV from the Fermi level. An orbital's share counts only what lies in the atoms' spheres. Energies with no states are left out. Columns: total, O p, Cl p, V d, Sn p, up, down.
-8.0: 0.26 0.10 0.00 0.00 0.02 0.14 0.12
-7.8: 0.28 0.11 0.00 0.01 0.02 0.14 0.15
-7.6: 0.20 0.08 0.00 0.00 0.02 0.11 0.09
-7.4: 0.21 0.10 0.00 0.01 0.02 0.12 0.09
-7.2: 0.30 0.15 0.00 0.01 0.04 0.17 0.13
-7.0: 0.47 0.23 0.00 0.02 0.05 0.25 0.22
-6.8: 0.47 0.23 0.00 0.02 0.04 0.24 0.22
-6.6: 0.53 0.27 0.01 0.03 0.04 0.28 0.25
-6.4: 0.59 0.29 0.01 0.03 0.04 0.29 0.30
-6.2: 0.57 0.28 0.01 0.03 0.04 0.28 0.29
-6.0: 0.60 0.30 0.02 0.04 0.03 0.31 0.28
-5.8: 0.65 0.33 0.02 0.04 0.04 0.32 0.34
-5.6: 0.70 0.36 0.02 0.04 0.04 0.36 0.35
-5.4: 0.72 0.38 0.02 0.04 0.04 0.35 0.37
-5.2: 0.69 0.38 0.02 0.04 0.03 0.36 0.33
-5.0: 0.76 0.42 0.02 0.05 0.03 0.38 0.38
-4.8: 0.80 0.42 0.04 0.05 0.03 0.40 0.40
-4.6: 0.85 0.46 0.04 0.04 0.03 0.42 0.43
-4.4: 0.86 0.48 0.04 0.04 0.02 0.44 0.43
-4.2: 0.88 0.50 0.04 0.04 0.02 0.44 0.44
-4.0: 0.93 0.54 0.05 0.03 0.02 0.45 0.48
-3.8: 1.01 0.61 0.05 0.03 0.02 0.50 0.51
-3.6: 0.92 0.58 0.04 0.03 0.01 0.45 0.47
-3.4: 0.91 0.60 0.02 0.02 0.01 0.44 0.47
-3.2: 0.96 0.66 0.02 0.02 0.01 0.46 0.50
-3.0: 0.65 0.44 0.02 0.01 0.01 0.30 0.35
-2.8: 0.35 0.23 0.01 0.01 0.01 0.17 0.18
-2.6: 0.21 0.12 0.00 0.00 0.01 0.10 0.11
-2.4: 0.04 0.02 0.00 0.00 0.00 0.02 0.03
-2.2: 0.06 0.02 0.00 0.00 0.01 0.03 0.03
-2.0: 0.04 0.02 0.00 0.00 0.00 0.03 0.02
-1.8: 0.13 0.05 0.00 0.01 0.01 0.07 0.06
-1.6: 0.14 0.05 0.00 0.01 0.01 0.07 0.07
-1.4: 0.10 0.03 0.00 0.01 0.02 0.04 0.06
-1.2: 0.12 0.03 0.00 0.02 0.01 0.08 0.04
-1.0: 0.14 0.02 0.00 0.05 0.01 0.09 0.04
-0.8: 0.23 0.02 0.00 0.16 0.00 0.23 0.00
-0.6: 0.43 0.04 0.00 0.29 0.01 0.41 0.02
-0.4: 0.36 0.04 0.00 0.23 0.02 0.33 0.02
-0.2: 0.20 0.02 0.00 0.14 0.00 0.20 0.00
0.0: 0.11 0.02 0.00 0.07 0.00 0.11 0.00
0.2: 0.01 0.00 0.00 0.01 0.00 0.01 0.00
0.4: 0.10 0.01 0.00 0.07 0.00 0.10 0.00
0.6: 0.23 0.02 0.00 0.15 0.01 0.22 0.01
0.8: 0.21 0.02 0.00 0.12 0.02 0.19 0.03
1.0: 0.15 0.02 0.00 0.10 0.01 0.14 0.01
1.2: 0.20 0.03 0.00 0.13 0.00 0.16 0.05
1.4: 0.18 0.02 0.00 0.11 0.00 0.03 0.15
1.6: 0.24 0.02 0.00 0.14 0.01 0.02 0.22
1.8: 0.23 0.03 0.00 0.11 0.01 0.05 0.19
2.0: 0.33 0.03 0.00 0.15 0.03 0.09 0.24
2.2: 0.38 0.04 0.00 0.17 0.04 0.15 0.24
2.4: 0.45 0.04 0.00 0.22 0.03 0.20 0.25
2.6: 0.52 0.05 0.01 0.28 0.03 0.22 0.31
2.8: 0.61 0.06 0.01 0.35 0.03 0.28 0.33
3.0: 0.65 0.07 0.00 0.38 0.03 0.28 0.36
3.2: 0.60 0.07 0.00 0.34 0.03 0.25 0.34
3.4: 0.49 0.07 0.00 0.25 0.03 0.21 0.28
3.6: 0.50 0.07 0.00 0.24 0.04 0.18 0.31
3.8: 0.48 0.08 0.00 0.22 0.03 0.18 0.30
4.0: 0.44 0.08 0.00 0.19 0.04 0.16 0.28
4.2: 0.43 0.08 0.00 0.16 0.05 0.15 0.28
4.4: 0.38 0.08 0.00 0.12 0.04 0.13 0.25
4.6: 0.37 0.08 0.00 0.11 0.04 0.11 0.25
4.8: 0.31 0.08 0.00 0.06 0.04 0.13 0.18
5.0: 0.31 0.07 0.00 0.03 0.06 0.15 0.16
5.2: 0.25 0.05 0.00 0.02 0.06 0.10 0.16
5.4: 0.20 0.04 0.00 0.01 0.05 0.09 0.11
5.6: 0.15 0.02 0.00 0.01 0.04 0.07 0.08
5.8: 0.17 0.03 0.00 0.01 0.05 0.08 0.08
6.0: 0.13 0.02 0.00 0.00 0.04 0.06 0.07
6.2: 0.13 0.02 0.00 0.00 0.04 0.07 0.06
6.4: 0.22 0.03 0.00 0.01 0.06 0.11 0.10

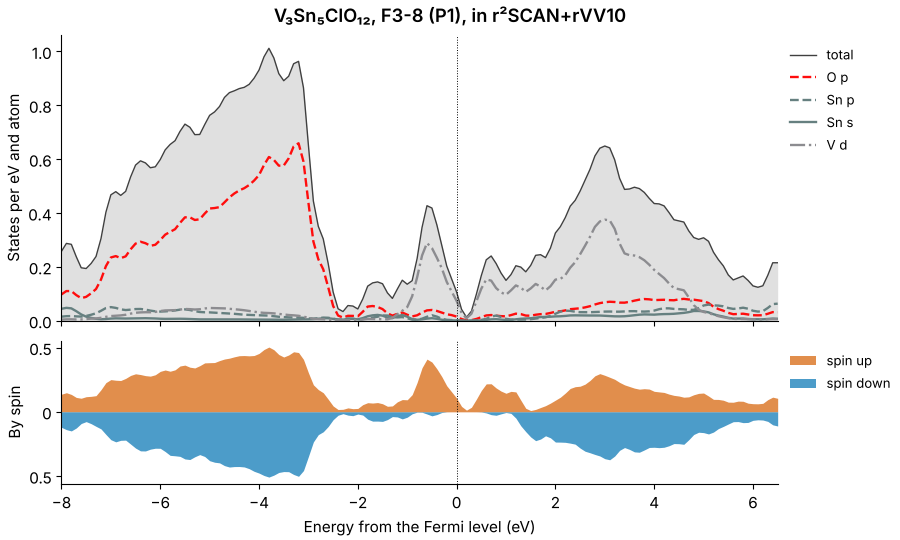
Density of states of F3-8, smeared by 0.1 eV. It is a metal. No bands along a path were calculated for this cell of 63 atoms.

S420, an ordered state, has 42 atoms in the cell that was calculated.
Relaxed:
P1; a 6.288, b 8.946, c 11.158, α 96.8, β 103.5, γ 99.9
V 0.181 0.625 0.078
V 0.030 0.913 0.177
V 0.665 0.812 0.878
V 0.669 0.618 0.055
V 0.554 0.911 0.178
V 0.163 0.798 0.887
Sn 0.766 0.506 0.745
Sn 0.964 0.144 0.828
Sn 0.734 0.286 0.434
Sn 0.364 0.273 0.141
Sn 0.330 0.512 0.442
Sn 0.266 0.497 0.754
Sn 0.454 0.145 0.833
Sn 0.124 0.145 0.516
Sn 0.868 0.280 0.143
Sn 0.811 0.691 0.338
Cl 0.374 0.947 0.347
Cl 0.610 0.055 0.651
O 0.139 0.416 0.107
O 0.081 0.128 0.157
O 0.540 0.650 0.736
O 0.506 0.679 0.184
O 0.882 0.632 0.931
O 0.768 0.187 0.943
O 0.924 0.919 0.849
O 0.653 0.444 0.559
O 0.510 0.366 0.797
O 0.233 0.853 0.071
O 0.457 0.351 0.327
O 0.632 0.413 0.100
O 0.593 0.131 0.164
O 0.844 0.920 0.294
O 0.053 0.648 0.733
O 0.969 0.680 0.182
O 0.361 0.622 0.937
O 0.268 0.193 0.952
O 0.414 0.919 0.853
O 0.191 0.394 0.572
O 0.986 0.360 0.783
O 0.149 0.107 0.704
O 0.723 0.850 0.055
O 0.956 0.379 0.327
V has 4 to 6 Cl/O at 1.86–2.47 Å (uncounted ones from 2.29); Sn has 2 to 6 Cl/O at 2.01–2.56 Å; V–V contacts of 2.77–2.78 Å.
By those neighbours, the V polyhedra share corners and edges with one another and form chains; the Sn polyhedra share corners and edges with one another and form isolated groups and sheets. All the bonds between cations and anions together form a three-dimensional network.
Volume 14.12 Å³/atom. Energy +27.6 meV/atom above DFT's lowest, where the learned potential had +13.4 above its own lowest of these.
On the final k-mesh, 4×3×2, the largest force is 0.028 eV/Å.
The gap is 0.58 eV, and the smallest direct one 0.60 eV.
The valence top lies at k = (0.000, 0.333, 0.000) in the calculated cell's axes in the up spin, and is 80% V d and 16% O p. Its inverse masses along x, y and z are 0.23, 0.04 and 0.05 per electron mass.
The conduction bottom lies at k = (0.000, 0.000, 0.500) in the calculated cell's axes in the up spin, and is 82% V d and 13% O p. Its inverse masses along x, y and z are 0.21, 0.07 and 0.07 per electron mass.
The net moment's size is 12.00 μB for the 42 atoms, with V 1.65 to 1.76 in the atoms' spheres.
The relaxation and the bands in r²SCAN+rVV10 took 16772 s on 16 CPU cores (AMD EPYC).
